# Infrared spectrum and reflectivity: MgCu2Se3O8, polymorph S2

The nominal charges in MgCu2Se3O8 are Mg +2, Cu +1, Se +4 and O -2.

## The lines

A vibration absorbs infrared light if it moves charge. Its dipole p is the sum over the atoms of the Born charge times the mass-weighted eigenvector over the root of the mass. The modes are from r²SCAN+rVV10 and the Born charges from r²SCAN, both in our DFT code. A line's strength, averaged over directions, is 974.88 |p|² in km/mol of cells, with p in e/√amu. For the strongest, at 743 cm⁻¹ (Au), that is 974.88 × 1.98090 = 1931.1 km/mol, or 482.8 for each of the cell's 4 formula units.

| cm⁻¹ | µm | Symmetry | Strength (km/mol per formula unit) | Share of all (%) | Share along x, y, z (%) | Kinetic energy and motion |
| --- | --- | --- | --- | --- | --- | --- |
| 42.9 | 232.9 | Au | 9.64 | 0.1 | 30 4 67 | Cu 55%, O 21%, Se 20% |
| 56.5 | 176.9 | Au | 1.97 | 0.0 | 77 7 16 | Se 37%, Cu 31%, O 26% |
| 63.4 | 157.8 | Au | 1.44 | 0.0 | 4 17 79 | Cu 67%, O 16% |
| 66.6 | 150.1 | Au | 3.32 | 0.0 | 41 10 50 | Cu 51%, O 26%, Se 18% |
| 73.3 | 136.5 | Au | 5.87 | 0.1 | 22 47 32 | Se 42%, Cu 32%, O 21% |
| 75.0 | 133.4 | Au | 6.53 | 0.1 | 0 2 97 | Cu 61%, Se 20%, O 16% |
| 78.8 | 126.9 | Au | 0.617 | 0.0 | 8 26 67 | Se 37%, Cu 32%, O 27% |
| 80.3 | 124.5 | Au | 7.51 | 0.1 | 0 74 26 | Cu 41%, Se 33%, O 21% |
| 84.4 | 118.6 | Au | 5.54 | 0.1 | 25 1 74 | Se 41%, Cu 32%, O 23% |
| 89.6 | 111.6 | Au | 13.5 | 0.2 | 27 13 60 | Se 38%, O 30%, Cu 27% |
| 93.7 | 106.8 | Au | 8.87 | 0.1 | 17 12 72 | Se 38%, O 31%, Cu 26% |
| 99.0 | 101.0 | Au | 2.34 | 0.0 | 79 21 0 | Se 48%, Cu 26%, O 23% |
| 99.8 | 100.2 | Au | 1.51 | 0.0 | 4 94 2 | Cu 43%, Se 28%, O 25% |
| 107.2 | 93.3 | Au | 1.26 | 0.0 | 26 1 74 | Cu 36%, Se 34%, O 27% |
| 111.3 | 89.8 | Au | 0.967 | 0.0 | 3 92 5 | Se 49%, O 28%, Cu 19% |
| 112.1 | 89.2 | Au | 9.40 | 0.1 | 1 69 30 | O 54%, Se 36% |
| 118.5 | 84.4 | Au | 1.97 | 0.0 | 55 5 40 | Se 50%, O 28%, Cu 16% |
| 124.4 | 80.4 | Au | 6.61 | 0.1 | 6 89 5 | Se 41%, O 37%, Cu 19% |
| 131.3 | 76.1 | Au | 3.10 | 0.0 | 49 51 0 | Cu 41%, O 33%, Se 22% |
| 135.7 | 73.7 | Au | 11.3 | 0.2 | 0 1 99 | Cu 35%, Se 35%, O 26% |
| 141.3 | 70.8 | Au | 0.797 | 0.0 | 40 11 49 | Cu 52%, Se 23%, O 22% |
| 146.9 | 68.1 | Au | 1.62 | 0.0 | 0 51 49 | O 42%, Cu 34%, Se 18% |
| 148.6 | 67.3 | Au | 18.0 | 0.3 | 87 2 10 | Se 54%, O 30% |
| 156.0 | 64.1 | Au | 7.84 | 0.1 | 74 15 11 | O 47%, Se 28%, Cu 21% |
| 156.8 | 63.8 | Au | 7.69 | 0.1 | 35 23 42 | O 49%, Se 32% |
| 162.3 | 61.6 | Au | 3.75 | 0.1 | 1 74 24 | O 57%, Se 25% |
| 165.3 | 60.5 | Au | 3.33 | 0.0 | 70 8 22 | O 52%, Se 24%, Cu 19% |
| 169.1 | 59.1 | Au | 0.0931 | 0.0 | 5 87 8 | O 60%, Se 23% |
| 176.4 | 56.7 | Au | 17.0 | 0.3 | 39 0 61 | O 47%, Cu 30%, Se 17% |
| 186.4 | 53.7 | Au | 12.8 | 0.2 | 7 16 77 | Se 46%, O 32% |
| 197.1 | 50.7 | Au | 126 | 1.9 | 3 24 73 | O 51%, Mg 31% |
| 200.7 | 49.8 | Au | 24.4 | 0.4 | 0 72 28 | O 46%, Mg 37% |
| 222.1 | 45.0 | Au | 5.71 | 0.1 | 78 15 7 | O 80%; bends Se₂O₅ groups |
| 224.1 | 44.6 | Au | 124 | 1.8 | 0 32 68 | O 74%; bends Se₂O₅ groups |
| 229.5 | 43.6 | Au | 43.9 | 0.7 | 0 66 34 | O 61%, Mg 23% |
| 236.9 | 42.2 | Au | 81.0 | 1.2 | 49 6 45 | O 66%, Se 15% |
| 251.0 | 39.8 | Au | 51.9 | 0.8 | 26 12 62 | O 48%, Se 27%, Mg 20% |
| 256.6 | 39.0 | Au | 14.9 | 0.2 | 1 0 98 | O 54%, Se 24% |
| 263.8 | 37.9 | Au | 222 | 3.3 | 1 5 94 | O 43%, Mg 39%, Se 16% |
| 270.8 | 36.9 | Au | 45.9 | 0.7 | 80 2 18 | O 44%, Mg 33%, Se 19% |
| 276.1 | 36.2 | Au | 14.2 | 0.2 | 13 0 87 | O 54%, Mg 31% |
| 279.2 | 35.8 | Au | 188 | 2.8 | 2 19 79 | O 55%, Mg 22%, Se 21%; bends Se₂O₅ groups |
| 283.9 | 35.2 | Au | 51.9 | 0.8 | 0 80 20 | O 52%, Mg 25%, Se 19% |
| 290.5 | 34.4 | Au | 14.9 | 0.2 | 21 78 2 | Mg 36%, O 31%, Se 24% |
| 300.2 | 33.3 | Au | 57.8 | 0.9 | 26 1 73 | O 60%, Mg 23% |
| 306.7 | 32.6 | Au | 126 | 1.9 | 34 22 44 | O 50%, Mg 24%, Se 18% |
| 309.7 | 32.3 | Au | 33.9 | 0.5 | 14 4 82 | O 54%, Mg 34% |
| 316.0 | 31.6 | Au | 93.8 | 1.4 | 72 21 7 | O 58%, Mg 34% |
| 318.6 | 31.4 | Au | 214 | 3.2 | 0 4 95 | Mg 52%, O 42% |
| 327.4 | 30.5 | Au | 46.0 | 0.7 | 58 29 13 | O 60%, Mg 21% |
| 330.9 | 30.2 | Au | 77.4 | 1.1 | 12 20 68 | Mg 47%, O 43% |
| 335.6 | 29.8 | Au | 73.1 | 1.1 | 37 17 46 | O 48%, Mg 41% |
| 342.8 | 29.2 | Au | 30.5 | 0.5 | 23 13 64 | O 52%, Mg 35% |
| 344.9 | 29.0 | Au | 1.50 | 0.0 | 22 56 22 | O 47%, Mg 31% |
| 353.8 | 28.3 | Au | 17.9 | 0.3 | 0 95 5 | O 46%, Mg 34% |
| 359.6 | 27.8 | Au | 119 | 1.8 | 51 3 46 | Mg 58%, O 28% |
| 377.7 | 26.5 | Au | 35.1 | 0.5 | 27 68 5 | Mg 52%, O 32% |
| 383.0 | 26.1 | Au | 16.3 | 0.2 | 61 8 31 | Mg 53%, O 28% |
| 391.2 | 25.6 | Au | 21.6 | 0.3 | 0 10 90 | Mg 41%, O 38% |
| 425.1 | 23.5 | Au | 48.1 | 0.7 | 85 9 5 | O 55%, Mg 27%, Se 17%; bends Se₂O₅ groups |
| 452.5 | 22.1 | Au | 42.0 | 0.6 | 86 10 3 | O 74% |
| 456.0 | 21.9 | Au | 49.3 | 0.7 | 75 24 1 | O 79% |
| 463.5 | 21.6 | Au | 17.5 | 0.3 | 62 12 26 | O 86% |
| 475.4 | 21.0 | Au | 27.1 | 0.4 | 79 11 9 | O 82% |
| 485.5 | 20.6 | Au | 23.9 | 0.4 | 0 5 95 | O 85% |
| 487.3 | 20.5 | Au | 201 | 3.0 | 21 6 73 | O 81% |
| 510.1 | 19.6 | Au | 304 | 4.5 | 1 0 99 | O 83% |
| 521.9 | 19.2 | Au | 83.1 | 1.2 | 86 13 1 | O 76%, Cu 15%; stretches Cu–O |
| 533.7 | 18.7 | Au | 233 | 3.5 | 4 11 85 | O 75%; bends Se₂O₅ groups |
| 552.4 | 18.1 | Au | 132 | 2.0 | 98 1 1 | O 78%, Se 20%; stretches Se–O |
| 565.6 | 17.7 | Au | 434 | 6.4 | 1 42 57 | O 80%, Se 17%; stretches Se–O |
| 573.7 | 17.4 | Au | 60.6 | 0.9 | 2 75 24 | O 87%; bends SeO₃ groups |
| 593.6 | 16.8 | Au | 155 | 2.3 | 7 79 15 | O 82%; bends SeO₃ groups |
| 682.1 | 14.7 | Au | 325 | 4.8 | 48 28 24 | O 84%, Se 15%; stretches Se–O out of phase |
| 693.4 | 14.4 | Au | 112 | 1.7 | 25 2 72 | O 85%; stretches Se–O out of phase |
| 708.4 | 14.1 | Au | 257 | 3.8 | 38 16 46 | O 83%, Se 16%; stretches Se–O out of phase |
| 735.6 | 13.6 | Au | 315 | 4.7 | 44 50 6 | O 85%; stretches Se–O |
| 742.9 | 13.5 | Au | 483 | 7.2 | 11 86 4 | O 85%; stretches Se–O out of phase |
| 746.4 | 13.4 | Au | 116 | 1.7 | 22 73 4 | O 85%; stretches Se–O out of phase |
| 768.4 | 13.0 | Au | 50.4 | 0.7 | 26 26 48 | O 90%; stretches Se–O symmetrically |
| 797.3 | 12.5 | Au | 134 | 2.0 | 0 100 0 | O 88%; stretches Se–O |
| 811.3 | 12.3 | Au | 101 | 1.5 | 5 55 40 | O 86%; stretches Se–O |
| 829.1 | 12.1 | Au | 249 | 3.7 | 13 63 24 | O 87%; stretches Se–O |
| 841.5 | 11.9 | Au | 175 | 2.6 | 8 85 7 | O 85%, Se 15%; stretches Se–O out of phase |
| 863.1 | 11.6 | Au | 274 | 4.1 | 1 82 17 | O 85%; stretches Se–O |
| 901.8 | 11.1 | Au | 82.5 | 1.2 | 49 22 30 | O 86%; stretches Se–O |
| 927.0 | 10.8 | Au | 110 | 1.6 | 66 1 33 | O 87%; stretches Se–O |

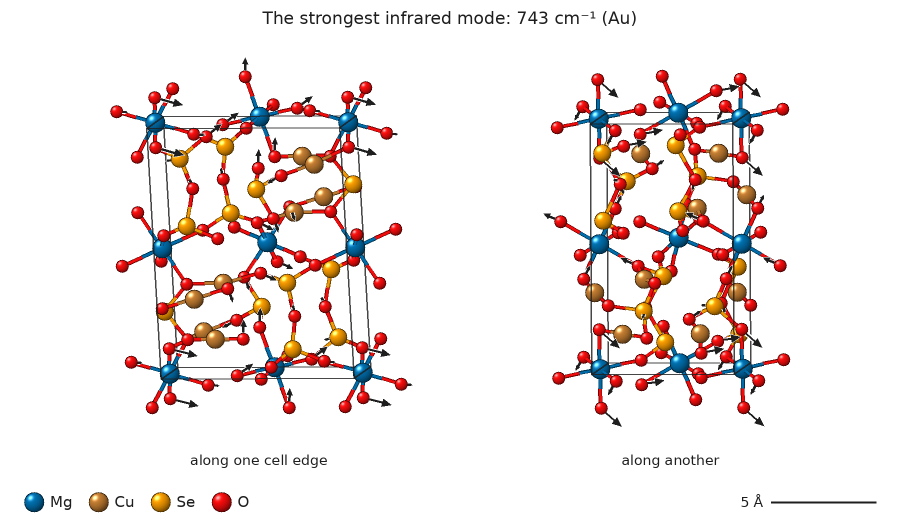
The strongest infrared mode of polymorph S2 of MgCu2Se3O8, at 743 cm⁻¹ (Au). Its kinetic energy and motion: O 85%; stretches Se–O out of phase. The arrows give the atoms' displacements, much enlarged and seen along two edges of the cell. Those under 15% of the largest are left out.

## The spectrum

A line's oscillator tensor is S(αβ) = 4π(e²/4πε₀) p(α) p(β)/V, with e²/4πε₀ = 14.400 eV Å and V = 755.07 Å³, times 521.47² to put it in cm⁻². With ε∞, from the permittivity's run, in the last row:

| cm⁻¹ | S xx | yy | zz | yz | xz | xy |
| --- | --- | --- | --- | --- | --- | --- |
| 42.9 | 770 | 92 | 1717 | -397 | 1149 | -266 |
| 56.5 | 408 | 36 | 84 | 55 | -185 | -122 |
| 63.4 | 16 | 64 | 304 | 139 | -70 | -32 |
| 66.6 | 360 | 85 | 442 | 194 | 399 | 175 |
| 73.3 | 337 | 733 | 499 | -605 | 410 | -497 |
| 75.0 | 6 | 38 | 1701 | -254 | 103 | -15 |
| 78.8 | 13 | 43 | 110 | 69 | -37 | -23 |
| 80.3 | 4 | 1492 | 512 | -874 | 43 | -74 |
| 84.4 | 371 | 9 | 1101 | 98 | -639 | -57 |
| 89.6 | 989 | 454 | 2159 | 990 | -1461 | -670 |
| 93.7 | 395 | 276 | 1700 | 685 | 819 | 330 |
| 99.0 | 493 | 131 | 2 | 17 | -32 | -254 |
| 99.8 | 16 | 379 | 9 | 57 | 12 | 77 |
| 107.2 | 87 | 2 | 249 | 22 | 147 | 13 |
| 111.3 | 7 | 239 | 12 | 55 | 9 | 41 |
| 112.1 | 35 | 1728 | 751 | 1139 | -161 | -244 |
| 118.5 | 290 | 27 | 209 | -75 | 246 | -89 |
| 124.4 | 99 | 1577 | 92 | -380 | 95 | -396 |
| 131.3 | 408 | 419 | 2 | 25 | -25 | -413 |
| 135.7 | 6 | 32 | 2988 | 308 | -131 | -13 |
| 141.3 | 85 | 23 | 105 | 49 | -95 | -44 |
| 146.9 | 1 | 222 | 212 | 217 | -12 | -12 |
| 148.6 | 4215 | 112 | 496 | -236 | -1446 | 687 |
| 156.0 | 1558 | 307 | 232 | 267 | -601 | -691 |
| 156.8 | 725 | 473 | 858 | -637 | 789 | -585 |
| 162.3 | 14 | 743 | 245 | -426 | 59 | -102 |
| 165.3 | 623 | 74 | 193 | 120 | -346 | -215 |
| 169.1 | 1 | 22 | 2 | -6 | -2 | 5 |
| 176.4 | 1751 | 4 | 2783 | -103 | -2207 | 82 |
| 186.4 | 236 | 540 | 2639 | 1194 | 789 | 357 |
| 197.1 | 1133 | 7990 | 24602 | 14021 | -5280 | -3009 |
| 200.7 | 2 | 4671 | 1850 | 2939 | -55 | -88 |
| 222.1 | 1193 | 231 | 103 | -155 | -351 | 525 |
| 224.1 | 105 | 10540 | 22516 | -15405 | 1538 | -1052 |
| 229.5 | 52 | 7701 | 3976 | 5534 | -454 | -632 |
| 236.9 | 10629 | 1270 | 9761 | -3521 | 10186 | -3674 |
| 251.0 | 3558 | 1647 | 8663 | 3777 | -5552 | -2421 |
| 256.6 | 50 | 12 | 3912 | 215 | -440 | -24 |
| 263.8 | 665 | 2683 | 56144 | -12274 | 6111 | -1336 |
| 270.8 | 9809 | 255 | 2219 | -752 | -4665 | 1580 |
| 276.1 | 478 | 1 | 3306 | -61 | 1258 | -23 |
| 279.2 | 945 | 9513 | 39880 | 19478 | 6138 | 2998 |
| 283.9 | 43 | 11079 | 2751 | -5521 | 343 | -689 |
| 290.5 | 823 | 3083 | 72 | -472 | -244 | 1592 |
| 300.2 | 4007 | 181 | 11281 | 1427 | -6723 | -851 |
| 306.7 | 11519 | 7415 | 14839 | -10490 | 13074 | -9242 |
| 309.7 | 1265 | 322 | 7468 | -1551 | -3073 | 638 |
| 316.0 | 18030 | 5374 | 1676 | -3001 | -5497 | 9843 |
| 318.6 | 117 | 2467 | 54626 | -11608 | -2523 | 536 |
| 327.4 | 7134 | 3600 | 1561 | -2371 | 3337 | -5068 |
| 330.9 | 2555 | 4095 | 14035 | 7581 | -5988 | -3235 |
| 335.6 | 7322 | 3309 | 8927 | 5435 | -8085 | -4922 |
| 342.8 | 1868 | 1100 | 5190 | -2390 | -3114 | 1434 |
| 344.9 | 89 | 225 | 86 | -139 | -88 | 141 |
| 353.8 | 5 | 4532 | 253 | 1071 | 36 | 151 |
| 359.6 | 16294 | 848 | 14808 | -3543 | 15534 | -3717 |
| 377.7 | 2522 | 6373 | 481 | -1750 | 1101 | -4009 |
| 383.0 | 2659 | 336 | 1357 | 676 | 1899 | 946 |
| 391.2 | 3 | 575 | 5202 | -1730 | 121 | -40 |
| 425.1 | 10950 | 1221 | 704 | -927 | 2776 | -3656 |
| 452.5 | 9685 | 1177 | 366 | 656 | 1883 | 3376 |
| 456.0 | 9924 | 3171 | 82 | -509 | -900 | 5609 |
| 463.5 | 2900 | 554 | 1238 | 828 | 1895 | 1267 |
| 475.4 | 5748 | 819 | 678 | -745 | 1974 | -2170 |
| 485.5 | 5 | 342 | 6037 | -1436 | 178 | -42 |
| 487.3 | 11348 | 3163 | 39319 | -11152 | -21124 | 5991 |
| 510.1 | 656 | 164 | 80498 | 3633 | 7268 | 328 |
| 521.9 | 19217 | 2784 | 232 | -804 | -2112 | 7314 |
| 533.7 | 2300 | 7031 | 53054 | -19314 | -11047 | 4021 |
| 552.4 | 34464 | 427 | 451 | 439 | 3941 | 3835 |
| 565.6 | 1544 | 48419 | 66158 | -56598 | 10106 | -8646 |
| 573.7 | 294 | 12086 | 3827 | 6801 | 1061 | 1885 |
| 593.6 | 2690 | 32633 | 5995 | 13986 | 4016 | 9369 |
| 682.1 | 41502 | 24502 | 20988 | -22677 | 29513 | -31888 |
| 693.4 | 7604 | 629 | 21602 | 3686 | -12817 | -2187 |
| 708.4 | 25901 | 11202 | 31611 | 18818 | -28614 | -17034 |
| 735.6 | 36934 | 41972 | 5207 | -14783 | 13867 | -39372 |
| 742.9 | 13823 | 110410 | 4859 | 23162 | 8195 | 39066 |
| 746.4 | 6873 | 22706 | 1314 | 5461 | -3005 | -12493 |
| 768.4 | 3492 | 3490 | 6494 | 4761 | 4762 | 3491 |
| 797.3 | 0 | 35816 | 112 | 2002 | 4 | 69 |
| 811.3 | 1217 | 14899 | 10857 | -12718 | -3635 | 4258 |
| 829.1 | 8886 | 41760 | 15863 | 25738 | -11872 | -19263 |
| 841.5 | 3656 | 39639 | 3426 | -11653 | 3539 | -12039 |
| 863.1 | 634 | 60326 | 12327 | 27270 | 2796 | 6185 |
| 901.8 | 10780 | 4745 | 6529 | 5566 | 8390 | 7152 |
| 927.0 | 19428 | 287 | 9715 | 1670 | -13738 | -2362 |
| ε∞ | 3.704 | 4.016 | 4.168 | 0.021 | -0.073 | -0.034 |

Each line is a damped oscillator, which adds S/(ω₀² − ω² − iγω) to ε∞. A harmonic calculation gives no γ, so for drawing and tabulating the curves it is set to 3 cm⁻¹ plus 2% of ω₀, which is a setting and not a result. The peaks' heights rest on that, and their areas don't. With the complex index N = √ε, the reflectivity at normal incidence is |(N − 1)/(N + 1)|² and the absorption coefficient is 4πω Im N, with ω in cm⁻¹. Where a line is strong enough for its longitudinal frequency to lie well above it compared with the damping, the real part of the permittivity along its polarisation is negative over much of the range between the two, so light of that polarisation is strongly reflected there (a reststrahlen band), with a peak reflectivity that depends on the assumed damping. The permittivity has off-diagonal entries, which mix the polarisations, so these curves from its diagonal are approximate.

| cm⁻¹ | ε xx (real, imaginary) | ε yy (real, imaginary) | ε zz (real, imaginary) | Reflectivity along x, y, z (%) | Mean absorption (cm⁻¹) |
| --- | --- | --- | --- | --- | --- |
| 10 | 7.09, 0.02 | 7.52, 0.01 | 12.58, 0.04 | 20.6 21.7 31.4 | 0.438 |
| 20 | 7.23, 0.05 | 7.58, 0.02 | 12.88, 0.10 | 21.0 21.8 31.8 | 2.19 |
| 30 | 7.59, 0.13 | 7.69, 0.04 | 13.67, 0.28 | 21.9 22.1 33.0 | 8.70 |
| 40 | 9.22, 1.49 | 8.01, 0.22 | 17.23, 3.29 | 25.8 22.8 37.9 | 113 |
| 50 | 6.35, 0.54 | 7.88, 0.14 | 10.41, 0.94 | 18.8 22.5 27.9 | 58.0 |
| 60 | 6.17, 0.72 | 8.39, 0.30 | 12.99, 1.00 | 18.4 23.7 32.1 | 84.5 |
| 70 | 6.46, 0.87 | 9.36, 1.13 | 13.94, 2.30 | 19.2 26.0 33.8 | 194 |
| 80 | 6.89, 0.62 | 7.60, 4.48 | 11.28, 3.80 | 20.2 26.3 30.9 | 489 |
| 90 | 6.10, 2.81 | 6.77, 1.64 | 9.74, 6.84 | 20.8 20.6 32.5 | 720 |
| 100 | 5.17, 1.23 | 6.86, 1.41 | 8.21, 1.14 | 15.9 20.6 23.6 | 308 |
| 110 | 5.99, 0.36 | 8.45, 2.39 | 10.32, 1.43 | 17.7 25.0 27.9 | 324 |
| 120 | 6.31, 0.59 | 6.94, 1.15 | 10.49, 0.82 | 18.7 20.6 28.0 | 231 |
| 130 | 6.97, 0.74 | 5.95, 1.11 | 12.37, 1.15 | 20.5 18.0 31.2 | 288 |
| 140 | 7.80, 0.83 | 6.63, 0.38 | 10.14, 1.69 | 22.5 19.5 27.7 | 285 |
| 150 | 5.27, 4.46 | 7.16, 0.59 | 11.62, 1.29 | 23.1 20.9 30.0 | 757 |
| 160 | 4.34, 1.57 | 7.24, 1.07 | 12.32, 1.33 | 14.1 21.3 31.2 | 509 |
| 170 | 5.51, 0.81 | 7.43, 0.45 | 14.37, 1.34 | 16.5 21.5 34.1 | 307 |
| 180 | 5.00, 0.94 | 8.65, 0.59 | 14.96, 2.65 | 15.1 24.3 35.2 | 492 |
| 190 | 5.89, 0.50 | 10.34, 1.85 | 18.52, 5.16 | 17.4 28.1 39.9 | 781 |
| 200 | 5.81, 0.72 | 5.57, 6.98 | 4.69, 12.78 | 17.3 29.7 41.4 | 2981 |
| 210 | 6.67, 0.38 | 6.41, 1.51 | 11.08, 2.93 | 19.6 19.6 30.0 | 708 |
| 220 | 7.68, 1.04 | 10.12, 4.00 | 18.50, 7.85 | 22.3 29.4 41.2 | 1565 |
| 230 | 8.69, 1.81 | 2.86, 6.60 | 8.29, 8.47 | 25.0 29.2 33.9 | 2997 |
| 240 | 4.16, 3.92 | 3.55, 1.62 | 9.34, 6.09 | 20.4 11.9 31.0 | 2264 |
| 250 | 5.91, 2.50 | 5.48, 1.50 | 16.16, 8.26 | 19.8 17.1 39.6 | 1903 |
| 260 | 6.56, 1.42 | 6.64, 1.45 | 21.08, 17.51 | 19.9 20.1 48.5 | 2540 |
| 270 | 6.70, 4.83 | 7.42, 1.92 | 2.23, 13.48 | 25.7 22.4 44.5 | 4099 |
| 280 | 4.97, 1.79 | 7.09, 6.88 | -0.97, 20.26 | 16.2 30.3 54.8 | 5671 |
| 290 | 6.90, 1.53 | 2.64, 3.70 | 0.98, 5.49 | 20.8 18.8 29.0 | 3378 |
| 300 | 8.61, 3.76 | 4.83, 1.99 | 7.34, 9.02 | 26.8 16.3 34.4 | 3185 |
| 310 | 6.08, 6.22 | 4.12, 3.29 | 5.65, 12.37 | 28.2 18.3 40.3 | 5057 |
| 320 | 2.07, 5.31 | 3.35, 3.00 | -4.21, 20.04 | 25.9 16.2 58.0 | 7528 |
| 330 | 2.71, 4.63 | 3.45, 3.25 | -3.61, 9.66 | 22.6 17.3 51.1 | 6350 |
| 340 | 1.81, 2.82 | 2.79, 1.72 | -4.38, 5.32 | 15.1 10.2 55.8 | 5332 |
| 350 | 3.63, 1.84 | 3.77, 1.46 | -1.55, 2.80 | 12.7 12.1 39.6 | 3489 |
| 360 | 2.48, 4.89 | 3.25, 1.13 | -1.27, 4.98 | 23.8 9.7 37.6 | 5012 |
| 370 | 1.97, 1.42 | 4.19, 0.87 | -0.88, 1.52 | 7.2 12.4 35.1 | 2853 |
| 380 | 2.66, 1.51 | 3.34, 1.62 | 0.91, 1.27 | 9.1 11.3 7.1 | 2304 |
| 390 | 2.82, 0.69 | 3.59, 0.56 | 1.50, 1.80 | 7.1 9.9 9.3 | 1631 |
| 400 | 3.65, 0.44 | 4.01, 0.27 | 1.64, 0.78 | 10.0 11.2 3.4 | 802 |
| 410 | 4.43, 0.56 | 4.40, 0.21 | 2.64, 0.49 | 12.9 12.6 6.1 | 571 |
| 420 | 5.26, 1.56 | 4.73, 0.30 | 3.45, 0.49 | 16.6 13.8 9.3 | 945 |
| 430 | 3.59, 1.67 | 4.75, 0.31 | 4.04, 0.50 | 12.1 13.8 11.4 | 1126 |
| 440 | 4.72, 1.06 | 5.10, 0.27 | 4.81, 0.50 | 14.3 15.0 14.1 | 768 |
| 450 | 5.57, 2.87 | 5.43, 0.64 | 5.68, 0.67 | 19.8 16.2 16.9 | 1636 |
| 460 | 2.93, 2.72 | 4.94, 0.72 | 6.68, 1.02 | 14.6 14.7 19.9 | 2099 |
| 470 | 3.57, 1.66 | 5.22, 0.44 | 8.02, 1.63 | 12.0 15.4 23.5 | 1593 |
| 480 | 3.71, 1.87 | 5.50, 0.55 | 10.17, 4.25 | 13.0 16.3 29.7 | 2493 |
| 490 | 2.84, 2.07 | 5.31, 0.69 | 5.32, 7.51 | 11.7 15.8 30.9 | 4357 |
| 500 | 3.50, 0.92 | 5.64, 0.38 | 7.76, 5.50 | 10.1 16.7 28.3 | 2636 |
| 510 | 4.53, 1.18 | 6.11, 0.45 | 4.24, 13.26 | 13.9 18.1 42.5 | 5485 |
| 520 | 4.57, 3.03 | 6.54, 0.87 | 0.49, 5.69 | 18.2 19.4 31.2 | 5357 |
| 530 | 3.15, 1.90 | 6.72, 1.31 | 3.32, 7.40 | 11.7 20.2 31.2 | 5136 |
| 540 | 4.17, 1.72 | 6.56, 1.23 | -1.38, 5.29 | 13.9 19.7 38.7 | 5658 |
| 550 | 4.10, 4.34 | 7.77, 1.57 | 1.53, 3.09 | 21.7 22.9 17.0 | 5128 |
| 560 | 0.92, 2.36 | 8.94, 4.42 | 3.82, 6.08 | 14.7 28.2 27.1 | 6834 |
| 570 | 1.70, 0.95 | 3.81, 5.92 | -2.87, 6.80 | 4.4 26.6 47.2 | 9280 |
| 580 | 2.38, 0.53 | 3.48, 2.98 | -2.13, 2.39 | 5.1 16.3 48.3 | 6181 |
| 590 | 2.84, 0.54 | 4.45, 3.85 | -0.57, 1.56 | 6.9 20.4 28.5 | 5098 |
| 600 | 2.92, 0.41 | 1.92, 2.58 | -0.14, 1.00 | 7.1 13.6 20.8 | 4232 |
| 610 | 3.25, 0.26 | 2.87, 0.97 | 0.66, 0.56 | 8.3 8.0 3.3 | 1734 |
| 620 | 3.56, 0.23 | 3.70, 0.57 | 1.30, 0.42 | 9.5 10.3 1.2 | 1013 |
| 630 | 3.85, 0.24 | 4.30, 0.44 | 1.82, 0.36 | 10.6 12.3 2.6 | 796 |
| 640 | 4.18, 0.29 | 4.81, 0.41 | 2.30, 0.36 | 11.8 14.1 4.5 | 758 |
| 650 | 4.58, 0.40 | 5.31, 0.45 | 2.79, 0.41 | 13.3 15.7 6.6 | 857 |
| 660 | 5.13, 0.67 | 5.88, 0.60 | 3.35, 0.57 | 15.2 17.5 9.0 | 1179 |
| 670 | 5.91, 1.48 | 6.58, 1.08 | 4.07, 1.07 | 18.3 19.7 12.3 | 2175 |
| 680 | 5.43, 3.96 | 6.55, 2.52 | 4.24, 2.62 | 22.1 21.2 16.4 | 5407 |
| 690 | 3.10, 3.04 | 5.56, 1.84 | 3.14, 3.16 | 16.1 17.9 16.7 | 5735 |
| 700 | 3.49, 2.40 | 6.52, 1.60 | 2.31, 2.93 | 14.2 20.0 15.3 | 5178 |
| 710 | 2.83, 2.93 | 7.03, 2.22 | 1.09, 3.20 | 15.5 21.9 18.9 | 6763 |
| 720 | 3.03, 1.91 | 8.29, 2.64 | 0.87, 1.42 | 11.5 24.9 8.4 | 4852 |
| 730 | 3.82, 2.98 | 10.01, 5.78 | 1.63, 1.04 | 16.8 31.3 4.7 | 6066 |
| 740 | 1.62, 3.84 | 6.22, 11.55 | 1.74, 1.11 | 20.6 38.8 5.3 | 10507 |
| 750 | 0.55, 2.09 | -1.45, 7.77 | 1.75, 0.77 | 15.1 42.5 3.7 | 10503 |
| 760 | 1.15, 0.99 | -0.22, 3.16 | 2.14, 0.62 | 4.3 26.4 4.4 | 6182 |
| 770 | 1.55, 0.71 | 1.44, 1.98 | 2.16, 0.72 | 2.9 10.6 4.8 | 3969 |
| 780 | 1.86, 0.41 | 2.81, 1.67 | 2.31, 0.44 | 2.9 10.1 4.6 | 2530 |
| 790 | 2.20, 0.29 | 3.93, 2.48 | 2.66, 0.39 | 4.0 15.4 6.0 | 2702 |
| 800 | 2.47, 0.28 | 3.06, 3.43 | 3.00, 0.56 | 5.1 17.7 7.6 | 3772 |
| 810 | 2.69, 0.35 | 3.06, 2.93 | 3.02, 1.04 | 6.1 15.6 8.7 | 3964 |
| 820 | 2.86, 0.50 | 3.61, 3.07 | 2.85, 1.07 | 6.9 16.8 8.2 | 4161 |
| 830 | 2.69, 0.76 | 3.04, 4.41 | 2.50, 1.34 | 6.8 21.6 8.0 | 5968 |
| 840 | 2.52, 0.57 | 1.89, 4.37 | 2.27, 0.89 | 5.7 22.5 5.7 | 5868 |
| 850 | 2.55, 0.34 | 1.37, 3.37 | 2.48, 0.67 | 5.5 18.9 5.8 | 4923 |
| 860 | 2.73, 0.24 | 1.32, 4.12 | 2.56, 0.89 | 6.1 22.7 6.7 | 5669 |
| 870 | 2.88, 0.21 | -0.64, 2.91 | 2.24, 0.66 | 6.7 29.6 4.9 | 5930 |
| 880 | 3.06, 0.24 | -0.11, 1.31 | 2.43, 0.37 | 7.5 19.7 5.0 | 3806 |
| 890 | 3.24, 0.39 | 0.60, 0.80 | 2.67, 0.36 | 8.4 5.5 6.0 | 2473 |
| 900 | 3.19, 0.74 | 1.01, 0.69 | 2.73, 0.52 | 8.6 2.5 6.5 | 2584 |
| 910 | 2.98, 0.67 | 1.21, 0.47 | 2.67, 0.44 | 7.7 1.3 6.1 | 2057 |
| 920 | 3.06, 0.87 | 1.49, 0.31 | 2.77, 0.50 | 8.4 1.4 6.6 | 2007 |
| 930 | 2.46, 1.00 | 1.72, 0.23 | 2.53, 0.55 | 6.7 2.0 5.7 | 2233 |
| 940 | 2.32, 0.46 | 1.91, 0.18 | 2.51, 0.27 | 4.7 2.7 5.3 | 1184 |
| 950 | 2.48, 0.23 | 2.07, 0.14 | 2.64, 0.15 | 5.1 3.3 5.7 | 662 |
| 960 | 2.62, 0.13 | 2.21, 0.12 | 2.74, 0.10 | 5.6 3.8 6.1 | 446 |
| 970 | 2.72, 0.09 | 2.32, 0.10 | 2.83, 0.07 | 6.0 4.3 6.5 | 336 |
| 980 | 2.79, 0.07 | 2.42, 0.09 | 2.90, 0.06 | 6.3 4.8 6.8 | 270 |
| 990 | 2.85, 0.05 | 2.51, 0.08 | 2.95, 0.05 | 6.6 5.1 7.0 | 225 |
| 1000 | 2.90, 0.04 | 2.59, 0.07 | 3.01, 0.04 | 6.8 5.5 7.2 | 194 |
| 1010 | 2.95, 0.04 | 2.66, 0.06 | 3.05, 0.04 | 7.0 5.8 7.4 | 170 |
| 1020 | 2.98, 0.03 | 2.72, 0.06 | 3.09, 0.03 | 7.1 6.0 7.6 | 151 |
| 1030 | 3.02, 0.03 | 2.78, 0.05 | 3.13, 0.03 | 7.2 6.3 7.7 | 136 |
| 1040 | 3.05, 0.02 | 2.84, 0.05 | 3.16, 0.03 | 7.4 6.5 7.9 | 123 |
| 1050 | 3.07, 0.02 | 2.88, 0.04 | 3.20, 0.02 | 7.5 6.7 8.0 | 113 |
| 1060 | 3.10, 0.02 | 2.93, 0.04 | 3.23, 0.02 | 7.6 6.9 8.1 | 104 |
| 1070 | 3.12, 0.02 | 2.97, 0.04 | 3.25, 0.02 | 7.7 7.1 8.2 | 96.4 |
| 1080 | 3.14, 0.02 | 3.01, 0.03 | 3.28, 0.02 | 7.8 7.2 8.3 | 89.7 |

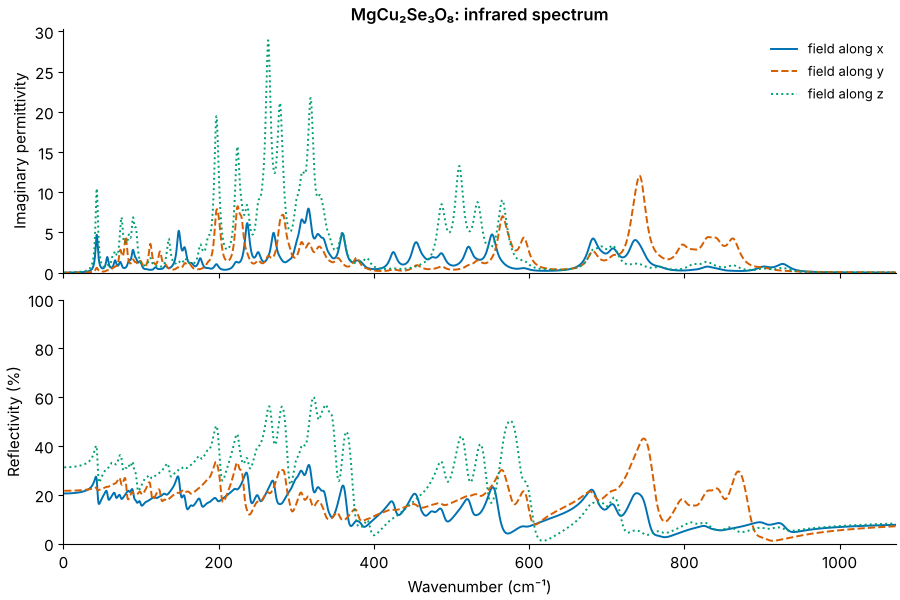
The imaginary permittivity (top) and the reflectivity at normal incidence (bottom) of polymorph S2 of MgCu2Se3O8, for light polarised along each Cartesian axis. Each line has an assumed width of 3 cm⁻¹ plus 2% of its frequency.

Without damping, the widest bands of negative permittivity are 553–561 cm⁻¹ along x; 863–885 cm⁻¹ along y; 574–589 cm⁻¹ along z.

## Error bars

The whole strength is 6744 ± 12 km/mol per formula unit. Worked out again, it changes by 11.5 with the Born charges raised by the program's estimate of their error.

The error bars are numerical, and rounded up. They leave out the functional's own error, which is usually the larger, and all effects of temperature.

## Limits

Widths are assumed. Overtones, combinations, free carriers and the shifts that a powder's grains cause are left out.
